# The search for the structures of Ba2Ge3Br16

The nominal charges in Ba2Ge3Br16 are Ba +2, Ge +4 and Br -1. A search relaxed 31703 starts, in cells of up to 63 atoms, and found 3688 distinct states, numbered from the lowest. These energies come from a learned interatomic potential, not from DFT, and are for static structures at zero pressure. They are in meV per atom above the lowest state. A structure is given by its space group, its conventional cell in Å and degrees, and one atom of each site, with its Wyckoff position and fractional coordinates. Wave vectors and meshes refer to the primitive cell that was calculated, which isn't always the one printed. An atom's neighbours are those within 1.2 times the distance of its nearest, with each distance scaled by the two atoms' covalent radii, and any within the sum of those radii.

## The course of the search

Of the states, 18 lie within 5 meV/atom of the lowest, 172 within 10, 676 within 25, 1164 within 50 and 2448 within 100. After the first search, 3 more lineages each began from starts of their own, and then all were merged. Before the merger the first search ended at 0.0 meV/atom, and the others at +1.5, +0.1 and +0.1. No start reached the lowest state directly: it came from changing or reordering another. Within 50 meV/atom of it, starts reached 1164 states, 817 of them only once and 60 twice. By the Chao1 estimate about 5465 more in that range were missed.

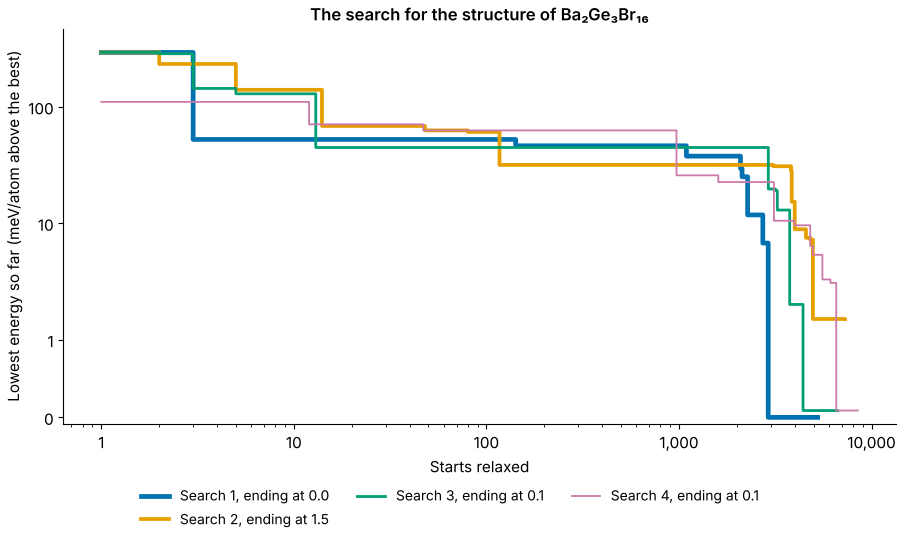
The lowest energy against the number of starts in 4 independent searches, which ended at 0.0, 1.5, 0.1 and 0.1 meV/atom above the lowest state. They were then merged, and 3,960 more starts, not shown, found nothing lower. The energy axis is linear up to 1 meV/atom and logarithmic above.

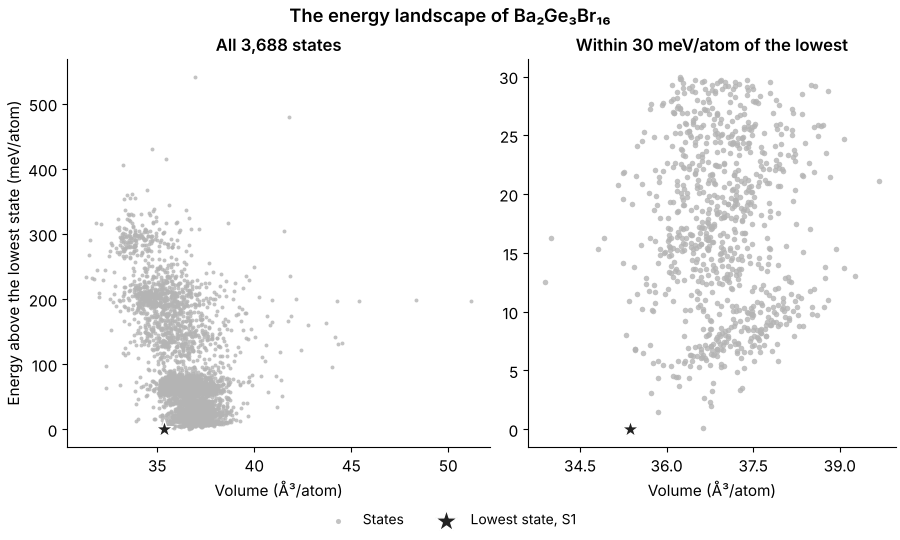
The energy and volume of the 3,688 states that the search relaxed fully, of which 821 lie within 30 meV/atom of the lowest. The lowest, S1, has space group P1 and 35.36 Å³/atom. Only the lower starts were followed to the end, so high states are under-counted.

## The low-lying structures

S1, with 42 atoms in the cell that was calculated:
P1; a 8.213, b 8.252, c 22.302, α 84.8, β 80.7, γ 90.0
Ba 0.992 0.660 0.538
Ba 0.091 0.182 0.451
Ba 0.492 0.269 0.538
Ba 0.591 0.790 0.451
Ge 0.027 0.663 0.758
Ge 0.056 0.296 0.231
Ge 0.917 0.102 0.993
Ge 0.527 0.158 0.758
Ge 0.556 0.793 0.231
Ge 0.417 0.604 0.993
Br 0.098 0.313 0.587
Br 0.810 0.446 0.446
Br 0.310 0.528 0.446
Br 0.598 0.592 0.587
Br 0.777 0.183 0.699
Br 0.329 0.171 0.697
Br 0.987 0.425 0.819
Br 0.000 0.874 0.817
Br 0.307 0.782 0.291
Br 0.755 0.780 0.292
Br 0.077 0.538 0.173
Br 0.102 0.085 0.172
Br 0.669 0.622 0.933
Br 0.219 0.614 0.933
Br 0.900 0.860 0.051
Br 0.883 0.314 0.052
Br 0.986 0.858 0.403
Br 0.485 0.137 0.403
Br 0.773 0.004 0.544
Br 0.273 0.922 0.544
Br 0.277 0.666 0.699
Br 0.829 0.681 0.697
Br 0.499 0.918 0.817
Br 0.488 0.366 0.819
Br 0.806 0.267 0.290
Br 0.253 0.289 0.293
Br 0.586 0.033 0.172
Br 0.590 0.579 0.173
Br 0.168 0.124 0.933
Br 0.718 0.112 0.933
Br 0.396 0.363 0.052
Br 0.385 0.817 0.051
Ba has 8 Br at 3.14–3.60 Å; Ge has 4 Br at 2.26–2.29 Å.
Volume 35.36 Å³/atom. Energy 0.0 meV/atom.
By those neighbours, the Ba polyhedra share corners, edges and faces with one another and form sheets; no two Ge share an anion. All the bonds between cations and anions together form isolated groups and sheets.

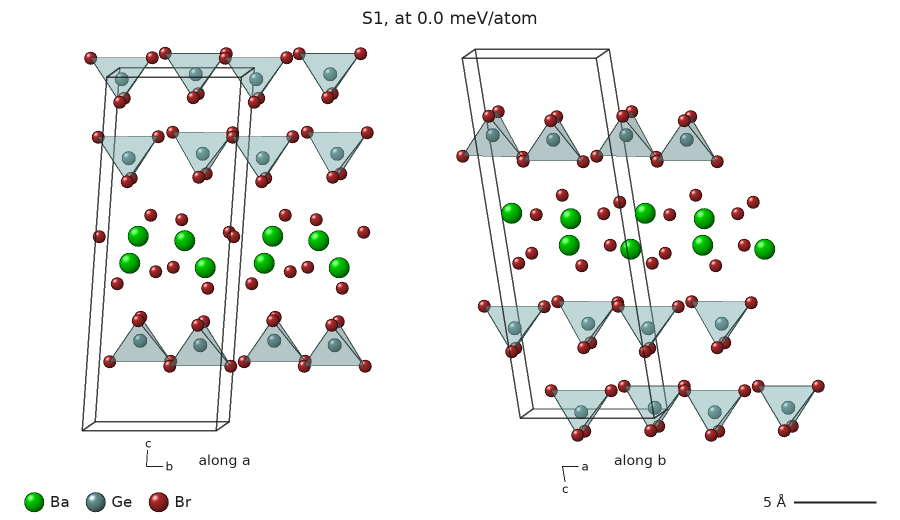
S1, at 0.0 meV/atom, seen along a (left) and along b (right), with its conventional cell outlined. Polyhedra are drawn round Ge, and the bonds of Ba are left out.

S2, with 42 atoms in the cell that was calculated:
P1; a 8.469, b 9.821, c 18.590, α 90.0, β 95.8, γ 90.0
Ba 0.580 0.763 0.031
Ba 0.570 0.263 0.982
Ba 0.070 0.991 0.981
Ba 0.081 0.491 0.031
Ge 0.865 0.854 0.728
Ge 0.285 0.354 0.285
Ge 0.784 0.902 0.284
Ge 0.366 0.402 0.728
Ge 0.821 0.267 0.486
Ge 0.329 0.767 0.527
Br 0.865 0.624 0.730
Br 0.493 0.438 0.231
Br 0.285 0.124 0.283
Br 0.658 0.938 0.782
Br 0.595 0.325 0.791
Br 0.776 0.035 0.075
Br 0.375 0.535 0.938
Br 0.994 0.820 0.232
Br 0.239 0.770 0.093
Br 0.155 0.319 0.781
Br 0.555 0.826 0.222
Br 0.790 0.820 0.399
Br 0.055 0.430 0.223
Br 0.857 0.932 0.613
Br 0.096 0.929 0.790
Br 0.294 0.432 0.400
Br 0.739 0.485 0.093
Br 0.875 0.718 0.938
Br 0.412 0.985 0.920
Br 0.912 0.269 0.920
Br 0.806 0.442 0.407
Br 0.114 0.637 0.542
Br 0.036 0.137 0.471
Br 0.345 0.943 0.606
Br 0.301 0.852 0.412
Br 0.595 0.141 0.470
Br 0.848 0.352 0.600
Br 0.555 0.642 0.542
Br 0.360 0.320 0.614
Br 0.275 0.218 0.075
Br 0.367 0.632 0.731
Br 0.784 0.132 0.282
Ba has 7 Br at 3.20–3.64 Å; Ge has 4 Br at 2.26–2.29 Å.
Volume 36.62 Å³/atom. Energy +0.1 meV/atom.
By those neighbours, the Ba polyhedra share edges with one another and form sheets; no two Ge share an anion. All the bonds between cations and anions together form isolated groups and sheets.

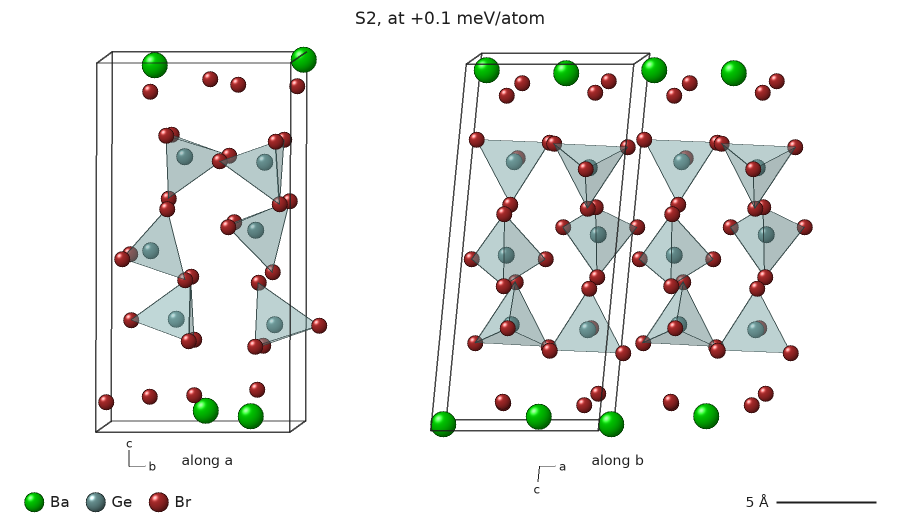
S2, at +0.1 meV/atom, seen along a (left) and along b (right), with its conventional cell outlined. Polyhedra are drawn round Ge, and the bonds of Ba are left out.

S3, with 42 atoms in the cell that was calculated:
P1; a 7.948, b 9.864, c 19.758, α 97.1, β 101.5, γ 90.0
Ba 0.244 0.527 0.042
Ba 0.701 0.753 0.954
Ba 0.254 0.025 0.045
Ba 0.708 0.254 0.951
Ge 0.843 0.217 0.719
Ge 0.113 0.607 0.276
Ge 0.240 0.259 0.517
Ge 0.334 0.672 0.719
Ge 0.624 0.063 0.278
Ge 0.718 0.749 0.479
Br 0.441 0.001 0.916
Br 0.438 0.493 0.914
Br 0.098 0.161 0.781
Br 0.329 0.521 0.223
Br 0.834 0.443 0.712
Br 0.478 0.874 0.464
Br 0.792 0.098 0.611
Br 0.122 0.837 0.284
Br 0.934 0.986 0.917
Br 0.279 0.107 0.596
Br 0.013 0.390 0.532
Br 0.187 0.146 0.408
Br 0.857 0.522 0.215
Br 0.682 0.182 0.385
Br 0.626 0.156 0.771
Br 0.513 0.783 0.083
Br 0.929 0.496 0.913
Br 0.514 0.293 0.080
Br 0.335 0.442 0.713
Br 0.021 0.785 0.082
Br 0.604 0.758 0.772
Br 0.480 0.391 0.532
Br 0.278 0.739 0.612
Br 0.817 0.120 0.215
Br 0.140 0.759 0.781
Br 0.771 0.690 0.588
Br 0.678 0.558 0.400
Br 0.946 0.872 0.464
Br 0.354 0.124 0.226
Br 0.164 0.540 0.384
Br 0.022 0.279 0.080
Br 0.622 0.836 0.283
Ba has 7 Br at 3.18–3.53 Å; Ge has 4 Br at 2.25–2.30 Å.
Volume 35.86 Å³/atom. Energy +1.5 meV/atom.
By those neighbours, the Ba polyhedra share edges with one another and form sheets; no two Ge share an anion. All the bonds between cations and anions together form isolated groups and sheets.

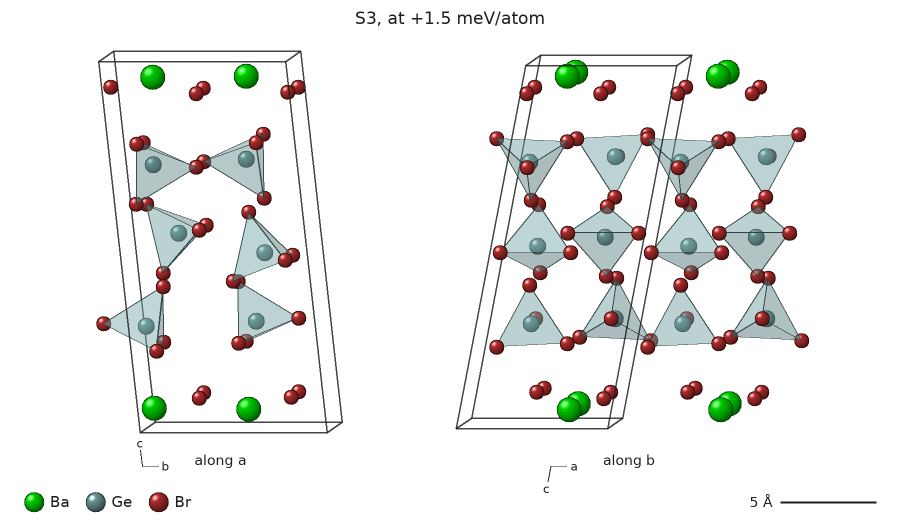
S3, at +1.5 meV/atom, seen along a (left) and along b (right), with its conventional cell outlined. Polyhedra are drawn round Ge, and the bonds of Ba are left out.

S4, with 42 atoms in the cell that was calculated:
P1; a 8.428, b 9.846, c 18.956, α 82.1, β 82.4, γ 89.7
Ba 0.235 0.662 0.033
Ba 0.250 0.181 0.977
Ba 0.737 0.925 0.028
Ba 0.747 0.430 0.994
Ge 0.661 0.831 0.728
Ge 0.309 0.441 0.286
Ge 0.810 0.988 0.285
Ge 0.174 0.375 0.727
Ge 0.742 0.299 0.488
Ge 0.228 0.787 0.524
Br 0.665 0.599 0.737
Br 0.544 0.541 0.233
Br 0.313 0.213 0.282
Br 0.420 0.898 0.779
Br 0.378 0.283 0.787
Br 0.364 0.929 0.089
Br 0.112 0.478 0.925
Br 0.050 0.921 0.233
Br 0.862 0.637 0.097
Br 0.940 0.281 0.786
Br 0.614 0.932 0.221
Br 0.755 0.874 0.397
Br 0.109 0.535 0.225
Br 0.700 0.924 0.610
Br 0.862 0.902 0.783
Br 0.258 0.484 0.401
Br 0.395 0.371 0.078
Br 0.582 0.709 0.942
Br 0.086 0.917 0.934
Br 0.626 0.178 0.920
Br 0.767 0.494 0.408
Br 0.004 0.654 0.541
Br 0.966 0.172 0.472
Br 0.204 0.941 0.603
Br 0.259 0.902 0.410
Br 0.523 0.179 0.472
Br 0.710 0.355 0.601
Br 0.447 0.656 0.539
Br 0.214 0.314 0.615
Br 0.912 0.176 0.078
Br 0.174 0.605 0.724
Br 0.809 0.218 0.284
Ba has 6 or 7 Br at 3.17–3.69 Å; Ge has 4 Br at 2.26–2.29 Å.
Volume 36.76 Å³/atom. Energy +2.0 meV/atom.
By those neighbours, the Ba polyhedra share edges with one another and form sheets; no two Ge share an anion. All the bonds between cations and anions together form isolated groups and sheets.

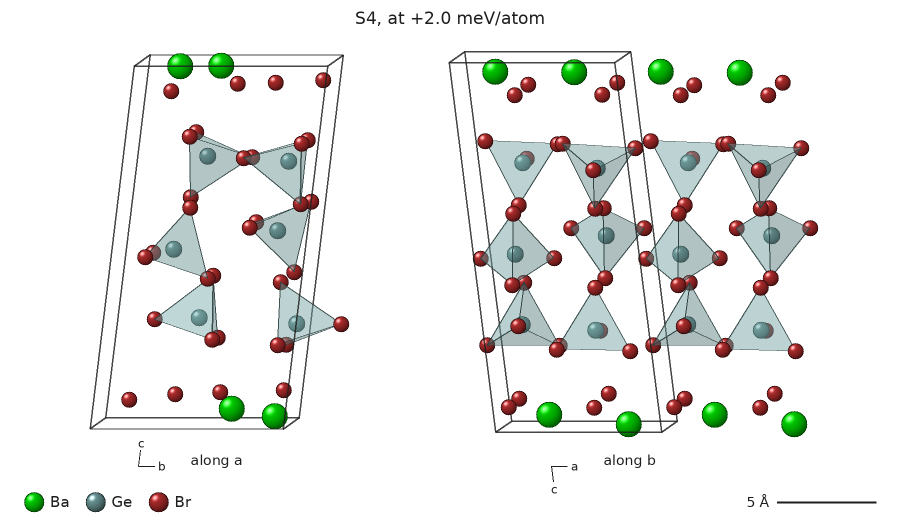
S4, at +2.0 meV/atom, seen along a (left) and along b (right), with its conventional cell outlined. Polyhedra are drawn round Ge, and the bonds of Ba are left out.

S5, with 42 atoms in the cell that was calculated:
P1; a 8.298, b 9.977, c 19.017, α 82.4, β 81.6, γ 89.9
Ba 0.243 0.619 0.031
Ba 0.245 0.125 0.011
Ba 0.750 0.881 0.976
Ba 0.752 0.383 0.982
Ge 0.681 0.850 0.721
Ge 0.310 0.461 0.282
Ge 0.828 0.998 0.282
Ge 0.167 0.389 0.719
Ge 0.747 0.328 0.478
Ge 0.246 0.817 0.524
Br 0.687 0.625 0.714
Br 0.552 0.547 0.224
Br 0.305 0.233 0.289
Br 0.436 0.907 0.777
Br 0.373 0.283 0.768
Br 0.413 0.865 0.086
Br 0.134 0.409 0.932
Br 0.075 0.937 0.226
Br 0.856 0.614 0.074
Br 0.922 0.299 0.776
Br 0.623 0.916 0.233
Br 0.803 0.903 0.399
Br 0.107 0.545 0.219
Br 0.733 0.970 0.610
Br 0.882 0.902 0.785
Br 0.260 0.526 0.392
Br 0.413 0.342 0.087
Br 0.572 0.642 0.918
Br 0.135 0.885 0.930
Br 0.591 0.152 0.909
Br 0.770 0.521 0.399
Br 0.014 0.689 0.539
Br 0.979 0.209 0.463
Br 0.220 0.970 0.602
Br 0.288 0.926 0.410
Br 0.531 0.203 0.462
Br 0.705 0.381 0.592
Br 0.462 0.684 0.541
Br 0.190 0.351 0.603
Br 0.866 0.109 0.066
Br 0.176 0.613 0.729
Br 0.818 0.226 0.272
Ba has 6 or 7 Br at 3.17–3.62 Å; Ge has 4 Br at 2.26–2.30 Å.
Volume 36.75 Å³/atom. Energy +2.3 meV/atom.
By those neighbours, the Ba polyhedra share edges with one another and form sheets; no two Ge share an anion. All the bonds between cations and anions together form isolated groups and sheets.

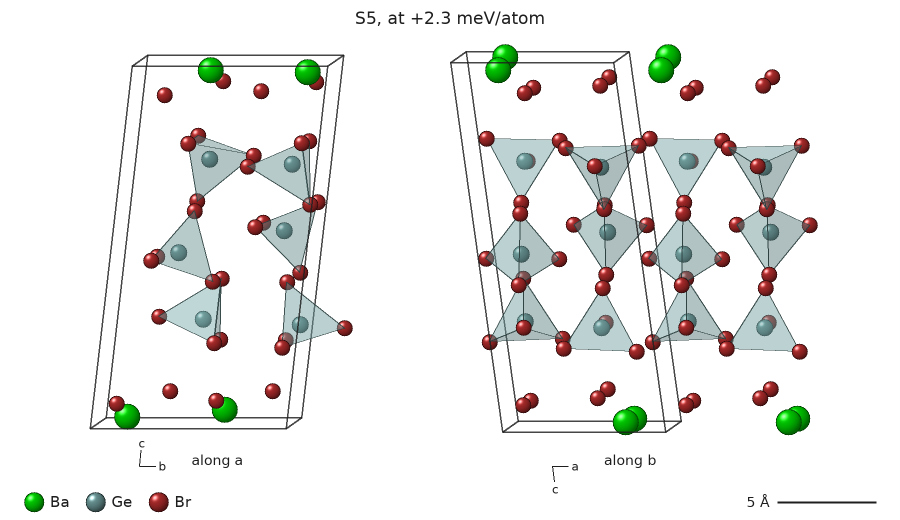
S5, at +2.3 meV/atom, seen along a (left) and along b (right), with its conventional cell outlined. Polyhedra are drawn round Ge, and the bonds of Ba are left out.

S6, with 42 atoms in the cell that was calculated:
P1; a 8.262, b 9.968, c 19.146, α 78.1, β 86.0, γ 89.3
Ba 0.116 0.866 0.971
Ba 0.601 0.606 0.019
Ba 0.120 0.366 0.970
Ba 0.605 0.106 0.018
Ge 0.834 0.914 0.714
Ge 0.404 0.603 0.274
Ge 0.365 0.882 0.476
Ge 0.317 0.375 0.716
Ge 0.888 0.063 0.275
Ge 0.857 0.373 0.515
Br 0.755 0.393 0.926
Br 0.752 0.891 0.928
Br 0.604 0.800 0.762
Br 0.185 0.551 0.220
Br 0.869 0.893 0.598
Br 0.630 0.241 0.531
Br 0.817 0.136 0.723
Br 0.403 0.468 0.385
Br 0.326 0.137 0.908
Br 0.350 0.920 0.589
Br 0.593 0.760 0.461
Br 0.371 0.086 0.398
Br 0.638 0.556 0.211
Br 0.853 0.083 0.390
Br 0.053 0.816 0.772
Br 0.966 0.579 0.064
Br 0.324 0.642 0.906
Br 0.969 0.081 0.061
Br 0.534 0.424 0.771
Br 0.397 0.331 0.083
Br 0.082 0.418 0.779
Br 0.143 0.762 0.460
Br 0.318 0.510 0.605
Br 0.906 0.840 0.267
Br 0.317 0.151 0.708
Br 0.839 0.511 0.596
Br 0.081 0.239 0.531
Br 0.879 0.503 0.403
Br 0.117 0.177 0.225
Br 0.405 0.828 0.278
Br 0.395 0.835 0.081
Br 0.669 0.160 0.216
Ba has 6 or 7 Br at 3.17–3.63 Å; Ge has 4 Br at 2.25–2.30 Å.
Volume 36.65 Å³/atom. Energy +2.6 meV/atom.
By those neighbours, the Ba polyhedra share edges with one another and form sheets; no two Ge share an anion. All the bonds between cations and anions together form isolated groups and sheets.

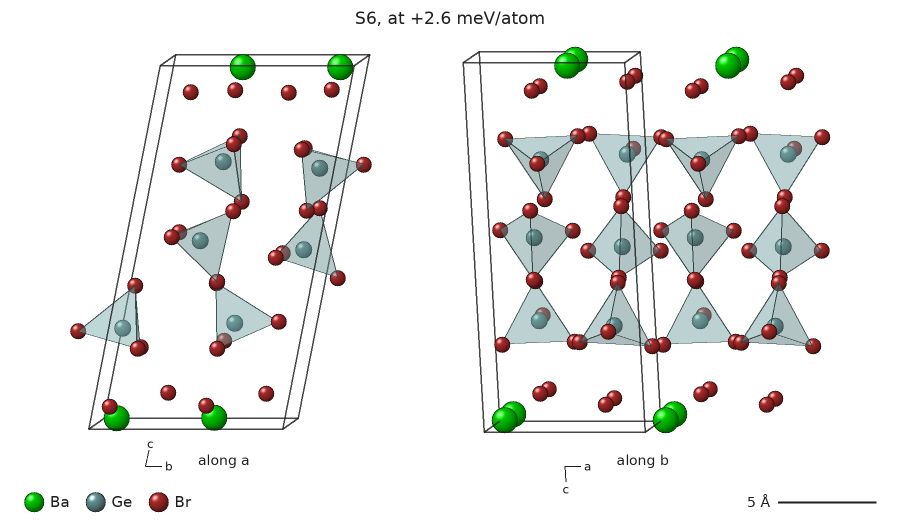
S6, at +2.6 meV/atom, seen along a (left) and along b (right), with its conventional cell outlined. Polyhedra are drawn round Ge, and the bonds of Ba are left out.

S7, with 42 atoms in the cell that was calculated:
P1; a 9.809, b 9.933, c 17.777, α 89.2, β 84.2, γ 60.7
Ba 0.448 0.889 0.983
Ba 0.431 0.384 0.038
Ba 0.947 0.389 0.961
Ba 0.930 0.884 0.016
Ge 0.344 0.734 0.737
Ge 0.672 0.703 0.376
Ge 0.031 0.370 0.660
Ge 0.034 0.038 0.262
Ge 0.347 0.402 0.339
Ge 0.707 0.068 0.623
Br 0.701 0.693 0.247
Br 0.377 0.735 0.608
Br 0.864 0.277 0.227
Br 0.100 0.223 0.552
Br 0.236 0.396 0.690
Br 0.001 0.037 0.391
Br 0.090 0.806 0.774
Br 0.837 0.776 0.417
Br 0.142 0.377 0.308
Br 0.557 0.168 0.354
Br 0.541 0.996 0.582
Br 0.649 0.303 0.578
Br 0.960 0.899 0.580
Br 0.278 0.548 0.447
Br 0.678 0.078 0.751
Br 0.415 0.520 0.242
Br 0.054 0.542 0.085
Br 0.092 0.083 0.052
Br 0.576 0.038 0.100
Br 0.622 0.567 0.071
Br 0.286 0.691 0.947
Br 0.757 0.206 0.927
Br 0.802 0.735 0.899
Br 0.324 0.231 0.914
Br 0.288 0.966 0.225
Br 0.976 0.861 0.215
Br 0.964 0.253 0.757
Br 0.418 0.872 0.419
Br 0.402 0.911 0.783
Br 0.514 0.495 0.772
Br 0.730 0.469 0.421
Br 0.821 0.603 0.644
Ba has 6 or 7 Br at 3.16–3.61 Å; Ge has 4 Br at 2.26–2.29 Å.
Volume 35.74 Å³/atom. Energy +3.1 meV/atom.
By those neighbours, the Ba polyhedra share edges with one another and form sheets; no two Ge share an anion. All the bonds between cations and anions together form isolated groups and sheets.

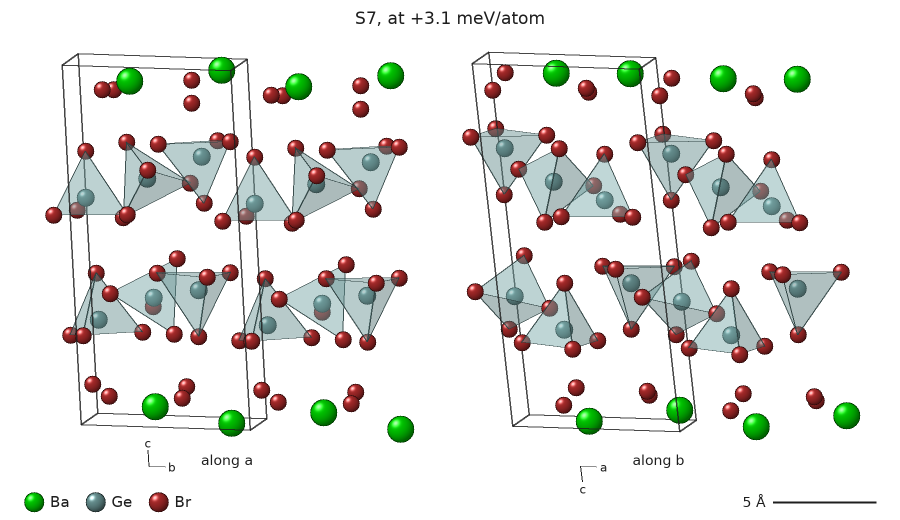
S7, at +3.1 meV/atom, seen along a (left) and along b (right), with its conventional cell outlined. Polyhedra are drawn round Ge, and the bonds of Ba are left out.

S8, with 42 atoms in the cell that was calculated:
P1; a 8.709, b 9.746, c 18.280, α 90.0, β 95.2, γ 90.0
Ba 0.269 0.028 0.459
Ba 0.775 0.799 0.505
Ba 0.769 0.300 0.459
Ba 0.275 0.529 0.505
Ge 0.472 0.383 0.761
Ge 0.067 0.899 0.203
Ge 0.972 0.946 0.760
Ge 0.567 0.430 0.203
Ge 0.446 0.897 0.964
Ge 0.946 0.433 0.964
Br 0.437 0.805 0.570
Br 0.972 0.069 0.550
Br 0.293 0.963 0.268
Br 0.105 0.305 0.395
Br 0.533 0.828 0.857
Br 0.815 0.234 0.945
Br 0.034 0.502 0.857
Br 0.314 0.097 0.945
Br 0.301 0.728 0.007
Br 0.649 0.939 0.048
Br 0.801 0.603 0.006
Br 0.149 0.392 0.048
Br 0.984 0.177 0.753
Br 0.793 0.367 0.268
Br 0.462 0.447 0.879
Br 0.938 0.523 0.570
Br 0.066 0.669 0.190
Br 0.073 0.756 0.413
Br 0.677 0.482 0.713
Br 0.861 0.969 0.260
Br 0.484 0.152 0.754
Br 0.472 0.259 0.550
Br 0.962 0.883 0.879
Br 0.606 0.023 0.395
Br 0.573 0.571 0.414
Br 0.567 0.661 0.190
Br 0.175 0.847 0.713
Br 0.361 0.360 0.259
Br 0.252 0.460 0.696
Br 0.751 0.869 0.695
Br 0.062 0.007 0.093
Br 0.562 0.324 0.092
Ba has 7 Br at 3.20–3.57 Å; Ge has 4 Br at 2.26–2.29 Å.
Volume 36.79 Å³/atom. Energy +3.3 meV/atom.
By those neighbours, the Ba polyhedra share edges with one another and form sheets; no two Ge share an anion. All the bonds between cations and anions together form isolated groups and sheets.

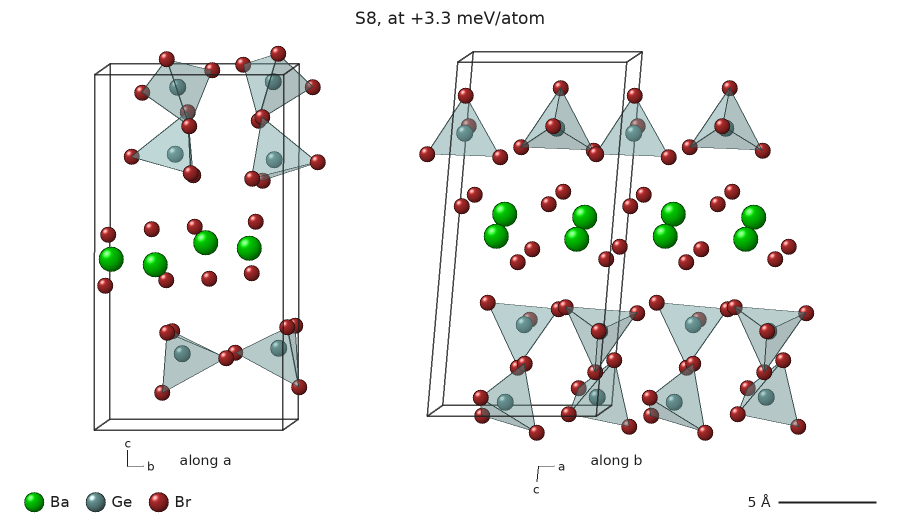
S8, at +3.3 meV/atom, seen along a (left) and along b (right), with its conventional cell outlined. Polyhedra are drawn round Ge, and the bonds of Ba are left out.

S9, with 42 atoms in the cell that was calculated:
P1; a 8.384, b 9.883, c 19.301, α 84.8, β 79.4, γ 89.8
Ba 0.055 0.541 0.028
Ba 0.060 0.043 0.017
Ba 0.570 0.802 0.973
Ba 0.565 0.300 0.984
Ge 0.557 0.871 0.720
Ge 0.067 0.474 0.281
Ge 0.702 0.982 0.271
Ge 0.922 0.362 0.730
Ge 0.469 0.422 0.493
Ge 0.156 0.923 0.507
Br 0.624 0.738 0.629
Br 0.327 0.514 0.225
Br 0.037 0.249 0.318
Br 0.298 0.830 0.775
Br 0.026 0.155 0.753
Br 0.235 0.787 0.083
Br 0.951 0.314 0.935
Br 0.959 0.959 0.209
Br 0.663 0.542 0.071
Br 0.666 0.385 0.792
Br 0.543 0.816 0.246
Br 0.723 0.956 0.387
Br 0.888 0.525 0.207
Br 0.587 0.095 0.683
Br 0.736 0.820 0.794
Br 0.000 0.606 0.372
Br 0.220 0.273 0.091
Br 0.389 0.556 0.917
Br 0.962 0.801 0.930
Br 0.405 0.070 0.910
Br 0.528 0.639 0.449
Br 0.096 0.705 0.552
Br 0.694 0.297 0.464
Br 0.931 0.048 0.537
Br 0.230 0.935 0.388
Br 0.266 0.338 0.445
Br 0.394 0.409 0.613
Br 0.359 0.005 0.555
Br 0.901 0.388 0.613
Br 0.674 0.029 0.065
Br 0.082 0.528 0.755
Br 0.599 0.190 0.247
Ba has 7 Br at 3.19–3.66 Å; Ge has 4 Br at 2.26–2.29 Å.
Volume 37.27 Å³/atom. Energy +3.4 meV/atom.
By those neighbours, the Ba polyhedra share edges with one another and form sheets; no two Ge share an anion. All the bonds between cations and anions together form isolated groups and sheets.

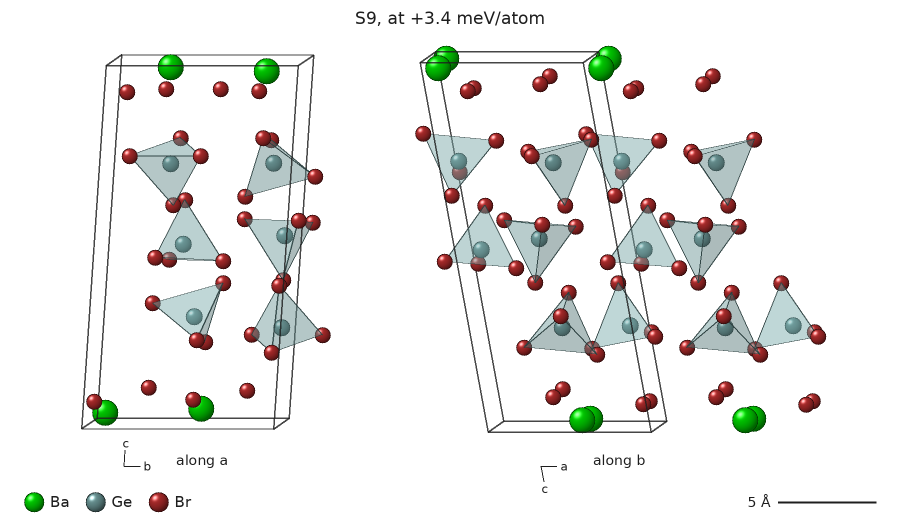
S9, at +3.4 meV/atom, seen along a (left) and along b (right), with its conventional cell outlined. Polyhedra are drawn round Ge, and the bonds of Ba are left out.

S10, with 42 atoms in the cell that was calculated:
P1; a 8.350, b 9.890, c 19.549, α 99.2, β 100.3, γ 90.2
Ba 0.922 0.459 0.021
Ba 0.929 0.959 0.025
Ba 0.419 0.196 0.979
Ba 0.411 0.696 0.975
Ge 0.429 0.138 0.722
Ge 0.912 0.519 0.278
Ge 0.279 0.024 0.273
Ge 0.061 0.634 0.728
Ge 0.514 0.577 0.494
Ge 0.826 0.082 0.507
Br 0.396 0.342 0.683
Br 0.649 0.530 0.226
Br 0.983 0.699 0.366
Br 0.692 0.127 0.775
Br 0.903 0.813 0.753
Br 0.759 0.229 0.089
Br 0.024 0.682 0.933
Br 0.020 0.969 0.211
Br 0.315 0.476 0.068
Br 0.320 0.688 0.789
Br 0.382 0.218 0.248
Br 0.256 0.057 0.388
Br 0.088 0.529 0.202
Br 0.358 0.959 0.634
Br 0.253 0.128 0.799
Br 0.945 0.316 0.318
Br 0.748 0.729 0.085
Br 0.582 0.426 0.912
Br 0.026 0.180 0.933
Br 0.593 0.927 0.916
Br 0.290 0.435 0.463
Br 0.051 0.223 0.537
Br 0.452 0.773 0.451
Br 0.888 0.886 0.550
Br 0.753 0.038 0.388
Br 0.719 0.473 0.447
Br 0.587 0.620 0.613
Br 0.621 0.186 0.554
Br 0.084 0.601 0.612
Br 0.317 0.973 0.068
Br 0.958 0.438 0.752
Br 0.437 0.844 0.248
Ba has 7 Br at 3.19–3.57 Å; Ge has 4 Br at 2.26–2.29 Å.
Volume 37.30 Å³/atom. Energy +3.5 meV/atom.
By those neighbours, the Ba polyhedra share edges with one another and form sheets; no two Ge share an anion. All the bonds between cations and anions together form isolated groups and sheets.

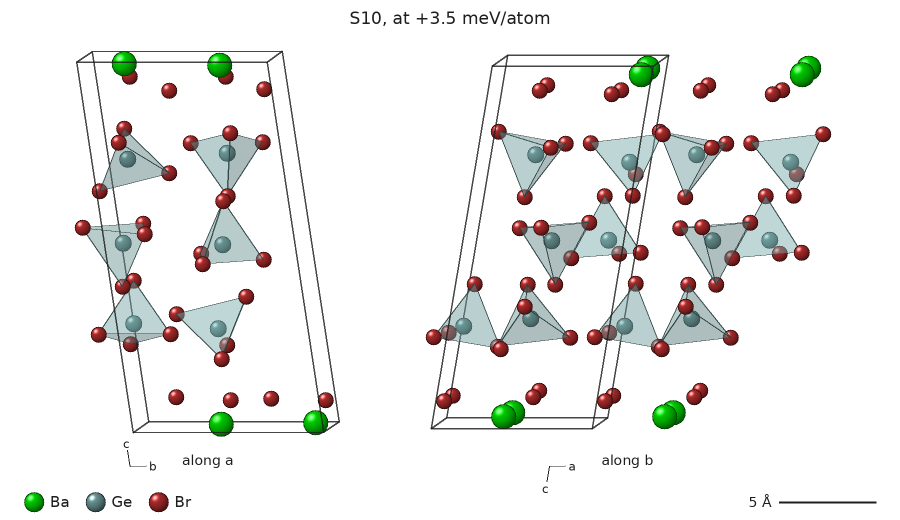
S10, at +3.5 meV/atom, seen along a (left) and along b (right), with its conventional cell outlined. Polyhedra are drawn round Ge, and the bonds of Ba are left out.

S11, with 42 atoms in the cell that was calculated:
P1; a 9.841, b 9.844, c 18.258, α 82.1, β 89.8, γ 60.5
Ba 0.031 0.409 0.029
Ba 0.529 0.915 0.022
Ba 0.012 0.922 0.972
Ba 0.516 0.423 0.969
Ge 0.615 0.642 0.726
Ge 0.791 0.980 0.387
Ge 0.976 0.977 0.686
Ge 0.431 0.685 0.269
Ge 0.116 0.302 0.313
Ge 0.261 0.341 0.609
Br 0.778 0.026 0.261
Br 0.594 0.672 0.600
Br 0.178 0.766 0.237
Br 0.129 0.979 0.593
Br 0.732 0.186 0.662
Br 0.465 0.642 0.395
Br 0.442 0.567 0.772
Br 0.716 0.207 0.433
Br 0.040 0.239 0.210
Br 0.337 0.316 0.296
Br 0.422 0.121 0.560
Br 0.011 0.439 0.563
Br 0.340 0.521 0.575
Br 0.160 0.104 0.405
Br 0.277 0.291 0.735
Br 0.917 0.535 0.336
Br 0.847 0.207 0.066
Br 0.350 0.719 0.057
Br 0.397 0.239 0.089
Br 0.887 0.742 0.092
Br 0.701 0.615 0.937
Br 0.152 0.589 0.910
Br 0.654 0.096 0.902
Br 0.191 0.130 0.931
Br 0.487 0.879 0.223
Br 0.602 0.458 0.228
Br 0.089 0.004 0.788
Br 0.627 0.885 0.421
Br 0.551 0.879 0.758
Br 0.861 0.449 0.766
Br 0.035 0.796 0.436
Br 0.973 0.747 0.703
Ba has 7 Br at 3.18–3.69 Å; Ge has 4 Br at 2.25–2.29 Å.
Volume 36.21 Å³/atom. Energy +3.7 meV/atom.
By those neighbours, the Ba polyhedra share edges with one another and form sheets; no two Ge share an anion. All the bonds between cations and anions together form isolated groups and sheets.

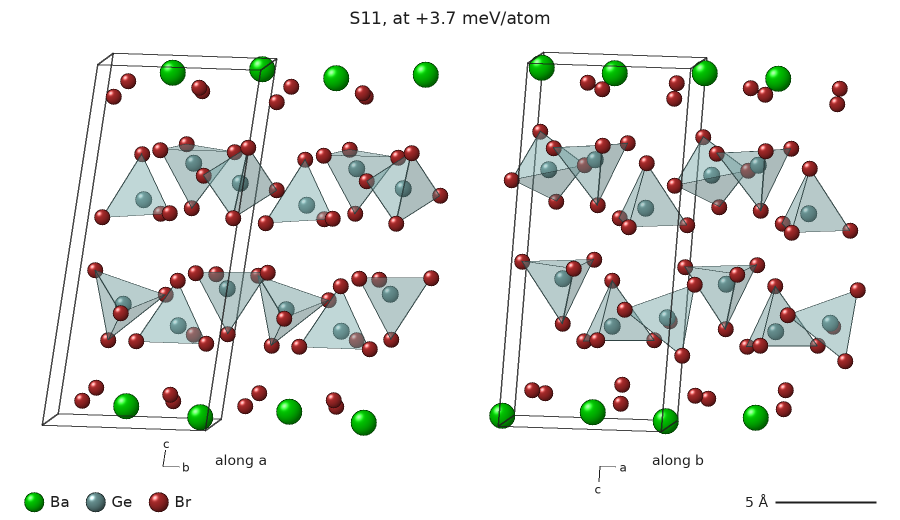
S11, at +3.7 meV/atom, seen along a (left) and along b (right), with its conventional cell outlined. Polyhedra are drawn round Ge, and the bonds of Ba are left out.

S12, with 42 atoms in the cell that was calculated:
P1; a 8.382, b 9.868, c 19.339, α 75.5, β 86.5, γ 89.8
Ba 0.143 0.844 0.014
Ba 0.646 0.634 0.975
Ba 0.147 0.363 0.972
Ba 0.642 0.113 0.018
Ge 0.833 0.899 0.717
Ge 0.401 0.611 0.278
Ge 0.357 0.881 0.479
Ge 0.330 0.353 0.718
Ge 0.897 0.075 0.277
Ge 0.852 0.364 0.518
Br 0.798 0.391 0.911
Br 0.834 0.927 0.924
Br 0.608 0.791 0.780
Br 0.193 0.574 0.214
Br 0.830 0.873 0.604
Br 0.626 0.231 0.534
Br 0.831 0.127 0.719
Br 0.356 0.477 0.391
Br 0.340 0.119 0.924
Br 0.337 0.910 0.592
Br 0.580 0.756 0.466
Br 0.374 0.094 0.400
Br 0.635 0.543 0.232
Br 0.849 0.089 0.391
Br 0.050 0.792 0.768
Br 0.952 0.549 0.067
Br 0.302 0.667 0.908
Br 0.991 0.085 0.077
Br 0.546 0.410 0.770
Br 0.447 0.357 0.069
Br 0.104 0.396 0.781
Br 0.136 0.766 0.461
Br 0.327 0.486 0.605
Br 0.916 0.848 0.273
Br 0.333 0.123 0.719
Br 0.845 0.497 0.598
Br 0.070 0.226 0.532
Br 0.865 0.506 0.405
Br 0.127 0.194 0.232
Br 0.413 0.842 0.276
Br 0.486 0.811 0.079
Br 0.687 0.174 0.213
Ba has 6 or 7 Br at 3.17–3.73 Å; Ge has 4 Br at 2.26–2.29 Å.
Volume 36.80 Å³/atom. Energy +3.9 meV/atom.
By those neighbours, the Ba polyhedra share edges with one another and form sheets; no two Ge share an anion. All the bonds between cations and anions together form isolated groups and sheets.

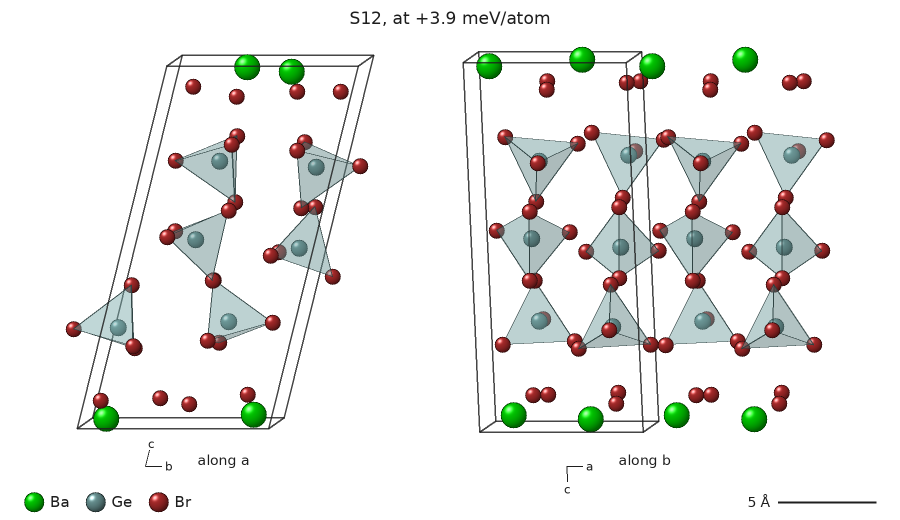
S12, at +3.9 meV/atom, seen along a (left) and along b (right), with its conventional cell outlined. Polyhedra are drawn round Ge, and the bonds of Ba are left out.

S13, with 42 atoms in the cell that was calculated:
P-1; a 9.800, b 9.875, c 18.036, α 81.6, β 81.7, γ 61.1
Ba 2i 0.248 0.498 0.984
Ba 2i 0.759 0.002 0.960
Ge 2i 0.543 0.330 0.261
Ge 2i 0.140 0.346 0.623
Ge 2i 0.203 0.958 0.333
Br 2i 0.133 0.312 0.751
Br 2i 0.518 0.320 0.389
Br 2i 0.269 0.905 0.772
Br 2i 0.218 0.808 0.443
Br 2i 0.993 0.195 0.344
Br 2i 0.617 0.515 0.215
Br 2i 0.894 0.515 0.593
Br 2i 0.828 0.153 0.762
Br 2i 0.778 0.881 0.428
Br 2i 0.690 0.560 0.420
Br 2i 0.573 0.024 0.697
Br 2i 0.964 0.189 0.929
Br 2i 0.422 0.702 0.949
Br 2i 0.931 0.660 0.899
Br 2i 0.400 0.162 0.916
Br 2i 0.692 0.601 0.780
Ba has 7 Br at 3.16–3.77 Å; Ge has 4 Br at 2.26–2.29 Å.
Volume 35.85 Å³/atom. Energy +4.4 meV/atom.
By those neighbours, the Ba polyhedra share edges with one another and form sheets; no two Ge share an anion. All the bonds between cations and anions together form isolated groups and sheets.

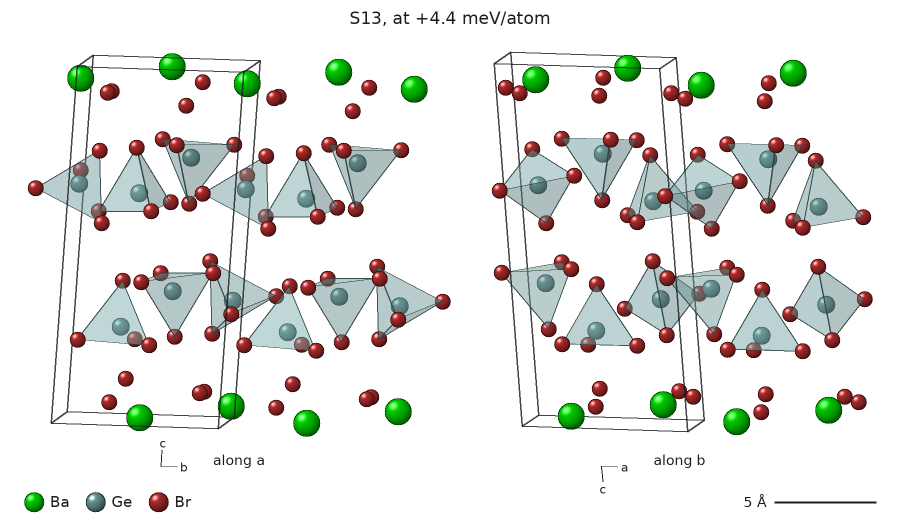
S13, at +4.4 meV/atom, seen along a (left) and along b (right), with its conventional cell outlined. Polyhedra are drawn round Ge, and the bonds of Ba are left out.

S14, with 42 atoms in the cell that was calculated:
P1; a 9.810, b 9.849, c 18.576, α 93.7, β 97.6, γ 119.7
Ba 0.464 0.302 0.030
Ba 0.935 0.292 0.976
Ba 0.432 0.787 0.970
Ba 0.960 0.797 0.024
Ge 0.982 0.082 0.729
Ge 0.913 0.003 0.271
Ge 0.338 0.749 0.689
Ge 0.557 0.337 0.311
Ge 0.292 0.697 0.389
Ge 0.603 0.388 0.611
Br 0.975 0.243 0.242
Br 0.932 0.061 0.604
Br 0.562 0.111 0.290
Br 0.481 0.765 0.601
Br 0.088 0.535 0.658
Br 0.415 0.320 0.399
Br 0.920 0.843 0.758
Br 0.963 0.025 0.396
Br 0.143 0.475 0.437
Br 0.556 0.780 0.420
Br 0.650 0.199 0.566
Br 0.339 0.306 0.580
Br 0.753 0.611 0.564
Br 0.246 0.887 0.435
Br 0.667 0.431 0.736
Br 0.228 0.655 0.265
Br 0.559 0.126 0.912
Br 0.337 0.963 0.088
Br 0.601 0.580 0.932
Br 0.843 0.475 0.095
Br 0.295 0.508 0.068
Br 0.789 0.991 0.060
Br 0.052 0.613 0.905
Br 0.820 0.158 0.774
Br 0.425 0.373 0.209
Br 0.807 0.550 0.341
Br 0.332 0.974 0.710
Br 0.656 0.814 0.228
Br 0.107 0.098 0.940
Br 0.240 0.271 0.772
Br 0.076 0.928 0.226
Br 0.469 0.713 0.791
Ba has 7 Br at 3.18–3.72 Å; Ge has 4 Br at 2.25–2.29 Å.
Volume 36.38 Å³/atom. Energy +4.4 meV/atom.
By those neighbours, the Ba polyhedra share edges with one another and form sheets; no two Ge share an anion. All the bonds between cations and anions together form isolated groups and sheets.

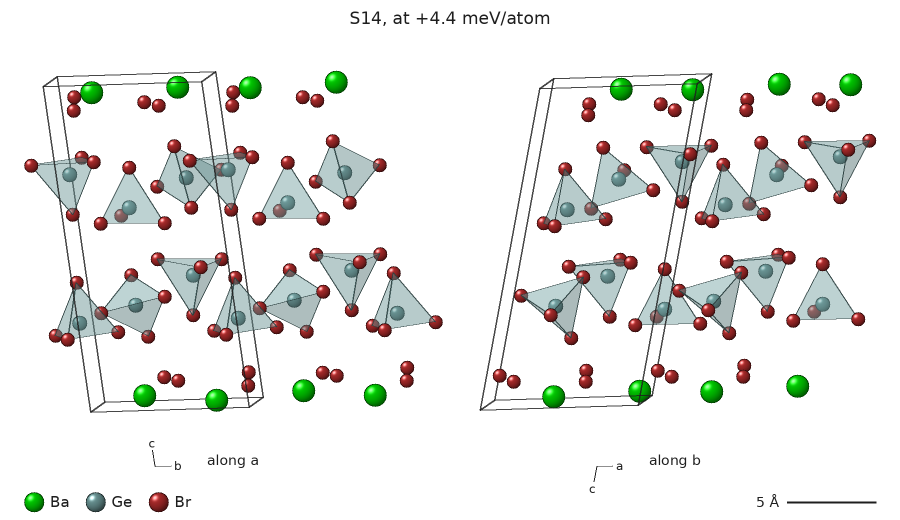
S14, at +4.4 meV/atom, seen along a (left) and along b (right), with its conventional cell outlined. Polyhedra are drawn round Ge, and the bonds of Ba are left out.

S15, with 42 atoms in the cell that was calculated:
P1; a 9.777, b 9.877, c 18.191, α 90.5, β 96.1, γ 119.2
Ba 0.022 0.525 0.976
Ba 0.542 0.525 0.031
Ba 0.519 0.021 0.969
Ba 0.039 0.021 0.024
Ge 0.111 0.368 0.729
Ge 0.316 0.847 0.390
Ge 0.480 0.048 0.685
Ge 0.951 0.178 0.271
Ge 0.582 0.499 0.315
Ge 0.746 0.699 0.610
Br 0.254 0.827 0.265
Br 0.083 0.376 0.603
Br 0.701 0.999 0.224
Br 0.640 0.089 0.597
Br 0.237 0.841 0.650
Br 0.979 0.170 0.397
Br 0.046 0.123 0.755
Br 0.289 0.043 0.440
Br 0.597 0.282 0.291
Br 0.824 0.706 0.350
Br 0.774 0.504 0.560
Br 0.492 0.647 0.586
Br 0.908 0.921 0.558
Br 0.421 0.457 0.403
Br 0.808 0.720 0.735
Br 0.470 0.560 0.213
Br 0.408 0.176 0.088
Br 0.863 0.210 0.060
Br 0.913 0.688 0.096
Br 0.369 0.726 0.068
Br 0.198 0.336 0.940
Br 0.692 0.820 0.932
Br 0.148 0.858 0.904
Br 0.654 0.370 0.912
Br 0.016 0.423 0.245
Br 0.123 0.115 0.225
Br 0.465 0.265 0.709
Br 0.154 0.626 0.442
Br 0.939 0.431 0.774
Br 0.361 0.547 0.776
Br 0.570 0.899 0.414
Br 0.592 0.987 0.787
Ba has 7 Br at 3.18–3.68 Å; Ge has 4 Br at 2.25–2.29 Å.
Volume 36.20 Å³/atom. Energy +4.4 meV/atom.
By those neighbours, the Ba polyhedra share edges with one another and form sheets; no two Ge share an anion. All the bonds between cations and anions together form isolated groups and sheets.

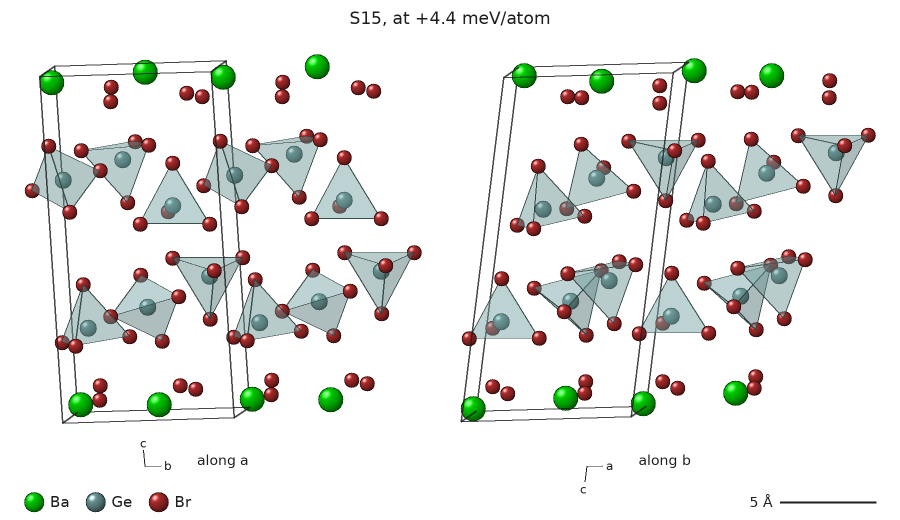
S15, at +4.4 meV/atom, seen along a (left) and along b (right), with its conventional cell outlined. Polyhedra are drawn round Ge, and the bonds of Ba are left out.

S16, with 42 atoms in the cell that was calculated:
P1; a 9.843, b 9.850, c 18.115, α 94.1, β 92.9, γ 119.4
Ba 0.889 0.552 0.983
Ba 0.389 0.567 0.030
Ba 0.390 0.051 0.970
Ba 0.899 0.072 0.031
Ge 0.680 0.646 0.738
Ge 0.762 0.356 0.386
Ge 0.354 0.951 0.638
Ge 0.079 0.989 0.275
Ge 0.454 0.675 0.319
Ge 0.981 0.268 0.625
Br 0.736 0.341 0.260
Br 0.662 0.606 0.612
Br 0.310 0.158 0.235
Br 0.112 0.758 0.657
Br 0.435 0.874 0.536
Br 0.100 0.031 0.402
Br 0.865 0.897 0.777
Br 0.840 0.183 0.414
Br 0.439 0.890 0.297
Br 0.221 0.479 0.345
Br 0.785 0.320 0.600
Br 0.194 0.430 0.569
Br 0.902 0.015 0.583
Br 0.640 0.735 0.414
Br 0.037 0.305 0.751
Br 0.532 0.590 0.217
Br 0.554 0.939 0.090
Br 0.096 0.901 0.064
Br 0.059 0.435 0.100
Br 0.581 0.383 0.071
Br 0.696 0.726 0.947
Br 0.195 0.229 0.930
Br 0.737 0.192 0.914
Br 0.218 0.681 0.911
Br 0.004 0.735 0.243
Br 0.889 0.036 0.226
Br 0.524 0.005 0.740
Br 0.943 0.599 0.439
Br 0.752 0.479 0.786
Br 0.440 0.585 0.770
Br 0.528 0.290 0.430
Br 0.345 0.172 0.619
Ba has 6 or 7 Br at 3.16–3.63 Å; Ge has 4 Br at 2.25–2.29 Å.
Volume 36.17 Å³/atom. Energy +4.5 meV/atom.
By those neighbours, the Ba polyhedra share edges with one another and form sheets; no two Ge share an anion. All the bonds between cations and anions together form isolated groups and sheets.

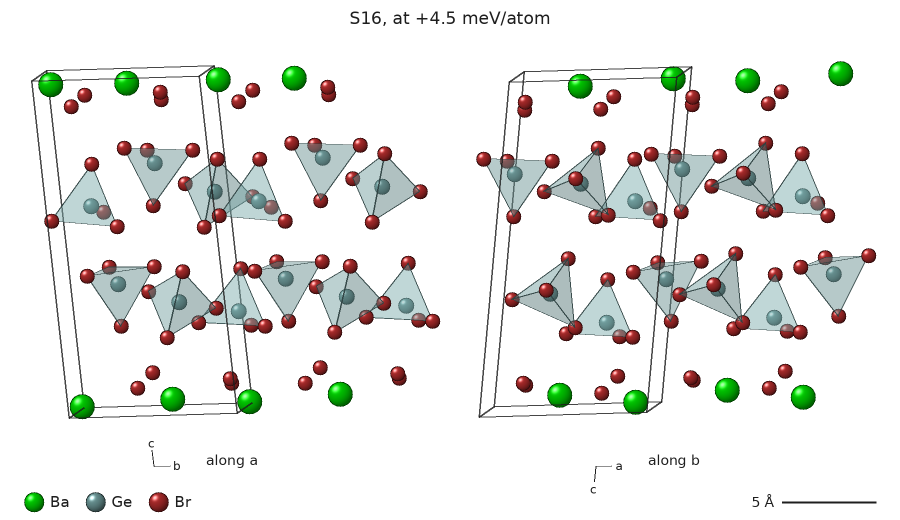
S16, at +4.5 meV/atom, seen along a (left) and along b (right), with its conventional cell outlined. Polyhedra are drawn round Ge, and the bonds of Ba are left out.

S17, with 42 atoms in the cell that was calculated:
P1; a 9.793, b 9.889, c 18.017, α 88.7, β 84.6, γ 60.8
Ba 0.461 0.877 0.984
Ba 0.443 0.374 0.040
Ba 0.957 0.382 0.970
Ba 0.940 0.878 0.021
Ge 0.316 0.745 0.742
Ge 0.680 0.694 0.384
Ge 0.046 0.373 0.639
Ge 0.042 0.030 0.266
Ge 0.351 0.400 0.332
Ge 0.673 0.082 0.629
Br 0.704 0.682 0.257
Br 0.342 0.758 0.615
Br 0.872 0.270 0.229
Br 0.147 0.238 0.530
Br 0.039 0.604 0.629
Br 0.007 0.032 0.392
Br 0.069 0.921 0.787
Br 0.848 0.770 0.420
Br 0.143 0.376 0.307
Br 0.557 0.168 0.356
Br 0.595 0.912 0.599
Br 0.519 0.311 0.576
Br 0.927 0.999 0.584
Br 0.284 0.567 0.430
Br 0.654 0.104 0.755
Br 0.427 0.501 0.231
Br 0.068 0.533 0.091
Br 0.109 0.070 0.058
Br 0.587 0.026 0.101
Br 0.632 0.560 0.075
Br 0.292 0.683 0.950
Br 0.766 0.202 0.932
Br 0.816 0.727 0.905
Br 0.331 0.221 0.918
Br 0.297 0.958 0.231
Br 0.984 0.852 0.220
Br 0.197 0.238 0.731
Br 0.429 0.867 0.426
Br 0.493 0.803 0.787
Br 0.375 0.500 0.769
Br 0.738 0.461 0.432
Br 0.798 0.414 0.670
Ba has 6 or 7 Br at 3.16–3.65 Å; Ge has 4 Br at 2.25–2.29 Å.
Volume 36.11 Å³/atom. Energy +4.5 meV/atom.
By those neighbours, the Ba polyhedra share edges with one another and form sheets; no two Ge share an anion. All the bonds between cations and anions together form isolated groups and sheets.

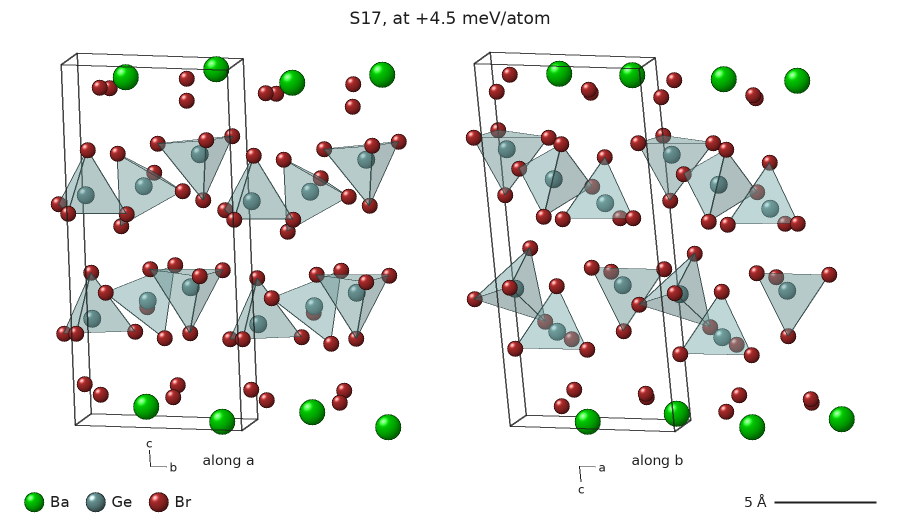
S17, at +4.5 meV/atom, seen along a (left) and along b (right), with its conventional cell outlined. Polyhedra are drawn round Ge, and the bonds of Ba are left out.

S18, with 42 atoms in the cell that was calculated:
P1; a 8.469, b 9.803, c 19.525, α 104.1, β 95.9, γ 90.2
Ba 0.755 0.422 0.024
Ba 0.738 0.894 0.972
Ba 0.239 0.168 0.972
Ba 0.255 0.689 0.023
Ge 0.329 0.188 0.726
Ge 0.666 0.405 0.277
Ge 0.169 0.994 0.271
Ge 0.828 0.637 0.723
Ge 0.266 0.661 0.490
Ge 0.773 0.170 0.523
Br 0.333 0.420 0.729
Br 0.439 0.505 0.245
Br 0.748 0.486 0.394
Br 0.560 0.127 0.778
Br 0.627 0.743 0.785
Br 0.576 0.170 0.063
Br 0.917 0.601 0.930
Br 0.142 0.202 0.242
Br 0.127 0.441 0.086
Br 0.061 0.746 0.775
Br 0.360 0.864 0.212
Br 0.248 0.040 0.389
Br 0.857 0.466 0.214
Br 0.282 0.058 0.612
Br 0.126 0.142 0.786
Br 0.636 0.169 0.254
Br 0.626 0.731 0.086
Br 0.419 0.420 0.931
Br 0.869 0.146 0.913
Br 0.369 0.858 0.912
Br 0.245 0.448 0.411
Br 0.993 0.310 0.535
Br 0.044 0.783 0.474
Br 0.795 0.044 0.606
Br 0.753 0.018 0.414
Br 0.481 0.782 0.474
Br 0.290 0.631 0.602
Br 0.553 0.300 0.533
Br 0.781 0.665 0.611
Br 0.075 0.978 0.062
Br 0.828 0.407 0.724
Br 0.940 0.863 0.242
Ba has 7 Br at 3.18–3.69 Å; Ge has 4 Br at 2.25–2.29 Å.
Volume 37.21 Å³/atom. Energy +4.8 meV/atom.

S19, with 42 atoms in the cell that was calculated:
P1; a 8.513, b 9.822, c 18.896, α 93.3, β 96.1, γ 90.2
Ba 0.752 0.049 0.549
Ba 0.244 0.810 0.501
Ba 0.255 0.313 0.546
Ba 0.739 0.541 0.492
Ge 0.534 0.380 0.244
Ge 0.942 0.866 0.792
Ge 0.037 0.935 0.253
Ge 0.457 0.302 0.797
Ge 0.505 0.972 0.040
Ge 0.001 0.483 0.010
Br 0.581 0.817 0.437
Br 0.047 0.076 0.458
Br 0.715 0.752 0.753
Br 0.912 0.341 0.603
Br 0.520 0.836 0.133
Br 0.032 0.372 0.112
Br 0.783 0.614 0.008
Br 0.723 0.108 0.047
Br 0.490 0.832 0.939
Br 0.288 0.105 0.038
Br 0.210 0.622 0.004
Br 0.977 0.328 0.915
Br 0.031 0.165 0.259
Br 0.229 0.363 0.732
Br 0.530 0.443 0.131
Br 0.086 0.526 0.436
Br 0.156 0.738 0.775
Br 0.942 0.776 0.586
Br 0.329 0.474 0.296
Br 0.951 0.064 0.733
Br 0.528 0.150 0.246
Br 0.546 0.261 0.453
Br 0.033 0.854 0.138
Br 0.416 0.042 0.611
Br 0.452 0.590 0.590
Br 0.473 0.418 0.904
Br 0.829 0.850 0.302
Br 0.662 0.356 0.736
Br 0.765 0.461 0.306
Br 0.267 0.865 0.313
Br 0.946 0.929 0.909
Br 0.451 0.076 0.813
Ba has 7 Br at 3.20–3.70 Å; Ge has 4 Br at 2.25–2.29 Å.
Volume 37.34 Å³/atom. Energy +5.2 meV/atom.

S20, with 42 atoms in the cell that was calculated:
P1; a 8.459, b 9.736, c 18.861, α 89.9, β 87.0, γ 90.0
Ba 0.578 0.872 0.514
Ba 0.080 0.138 0.502
Ba 0.084 0.638 0.453
Ba 0.585 0.372 0.441
Ge 0.315 0.637 0.740
Ge 0.848 0.137 0.215
Ge 0.909 0.115 0.755
Ge 0.254 0.615 0.200
Ge 0.378 0.097 0.955
Ge 0.784 0.597 0.001
Br 0.430 0.166 0.559
Br 0.933 0.856 0.568
Br 0.650 0.982 0.233
Br 0.734 0.667 0.395
Br 0.364 0.311 0.908
Br 0.715 0.606 0.886
Br 0.603 0.472 0.065
Br 0.560 0.972 0.890
Br 0.448 0.106 0.069
Br 0.139 0.991 0.953
Br 0.023 0.492 0.003
Br 0.797 0.811 0.047
Br 0.922 0.892 0.788
Br 0.029 0.669 0.266
Br 0.263 0.664 0.858
Br 0.880 0.409 0.543
Br 0.767 0.347 0.258
Br 0.770 0.090 0.415
Br 0.089 0.568 0.692
Br 0.074 0.067 0.263
Br 0.396 0.847 0.696
Br 0.394 0.589 0.540
Br 0.894 0.257 0.850
Br 0.283 0.910 0.412
Br 0.231 0.356 0.386
Br 0.241 0.391 0.168
Br 0.697 0.148 0.689
Br 0.466 0.648 0.266
Br 0.512 0.482 0.722
Br 0.134 0.169 0.689
Br 0.900 0.164 0.096
Br 0.269 0.757 0.105
Ba has 7 Br at 3.18–3.71 Å; Ge has 4 Br at 2.26–2.30 Å.
Volume 36.94 Å³/atom. Energy +5.3 meV/atom.

S21, with 42 atoms in the cell that was calculated:
P1; a 9.770, b 9.851, c 18.095, α 89.0, β 88.1, γ 61.9
Ba 0.607 0.060 0.035
Ba 0.111 0.552 0.018
Ba 0.615 0.564 0.975
Ba 0.113 0.063 0.987
Ge 0.964 0.995 0.733
Ge 0.115 0.890 0.302
Ge 0.557 0.693 0.691
Ge 0.492 0.206 0.292
Ge 0.736 0.554 0.400
Ge 0.314 0.319 0.589
Br 0.053 0.704 0.269
Br 0.968 0.077 0.615
Br 0.481 0.407 0.226
Br 0.367 0.745 0.611
Br 0.790 0.517 0.644
Br 0.629 0.168 0.396
Br 0.159 0.009 0.793
Br 0.093 0.910 0.427
Br 0.747 0.761 0.447
Br 0.499 0.577 0.428
Br 0.162 0.535 0.524
Br 0.557 0.291 0.597
Br 0.327 0.111 0.531
Br 0.920 0.334 0.451
Br 0.213 0.335 0.706
Br 0.779 0.546 0.276
Br 0.440 0.367 0.932
Br 0.784 0.255 0.071
Br 0.464 0.920 0.923
Br 0.250 0.221 0.098
Br 0.765 0.698 0.090
Br 0.292 0.731 0.071
Br 0.968 0.402 0.907
Br 0.011 0.748 0.731
Br 0.622 0.986 0.223
Br 0.248 0.250 0.322
Br 0.496 0.584 0.792
Br 0.359 0.831 0.263
Br 0.930 0.881 0.941
Br 0.733 0.155 0.787
Br 0.951 0.116 0.249
Br 0.567 0.910 0.720
Ba has 6 or 7 Br at 3.18–3.55 Å; Ge has 4 Br at 2.26–2.29 Å.
Volume 36.56 Å³/atom. Energy +5.3 meV/atom.

S22, with 42 atoms in the cell that was calculated:
P1; a 8.552, b 9.874, c 18.812, α 79.6, β 83.9, γ 89.3
Ba 0.642 0.298 0.028
Ba 0.659 0.820 0.971
Ba 0.152 0.557 0.033
Ba 0.160 0.072 0.984
Ge 0.079 0.364 0.743
Ge 0.237 0.452 0.285
Ge 0.697 0.007 0.275
Ge 0.576 0.978 0.707
Ge 0.711 0.431 0.472
Ge 0.154 0.840 0.549
Br 0.090 0.137 0.797
Br 0.458 0.522 0.212
Br 0.243 0.222 0.326
Br 0.833 0.443 0.769
Br 0.767 0.902 0.782
Br 0.777 0.564 0.085
Br 0.518 0.121 0.915
Br 0.933 0.903 0.261
Br 0.284 0.254 0.097
Br 0.357 0.854 0.752
Br 0.507 0.900 0.230
Br 0.624 0.010 0.394
Br 0.027 0.503 0.219
Br 0.664 0.942 0.594
Br 0.269 0.483 0.781
Br 0.208 0.573 0.377
Br 0.814 0.007 0.067
Br 0.988 0.359 0.946
Br 0.485 0.560 0.931
Br 0.034 0.812 0.917
Br 0.722 0.592 0.369
Br 0.017 0.736 0.654
Br 0.906 0.276 0.464
Br 0.221 0.054 0.564
Br 0.005 0.860 0.455
Br 0.478 0.319 0.487
Br 0.735 0.537 0.568
Br 0.371 0.715 0.527
Br 0.127 0.373 0.622
Br 0.327 0.814 0.073
Br 0.537 0.206 0.702
Br 0.723 0.231 0.216
Ba has 7 Br at 3.18–3.63 Å; Ge has 4 Br at 2.26–2.29 Å.
Volume 36.99 Å³/atom. Energy +5.4 meV/atom.

S23, with 42 atoms in the cell that was calculated:
P1; a 9.753, b 9.818, c 18.824, α 75.0, β 76.0, γ 61.5
Ba 0.950 0.581 0.032
Ba 0.459 0.078 0.026
Ba 0.982 0.107 0.967
Ba 0.473 0.610 0.974
Ge 0.393 0.543 0.737
Ge 0.163 0.758 0.377
Ge 0.091 0.211 0.663
Ge 0.540 0.144 0.263
Ge 0.842 0.477 0.337
Ge 0.770 0.929 0.623
Br 0.215 0.796 0.251
Br 0.437 0.593 0.611
Br 0.794 0.097 0.225
Br 0.885 0.453 0.655
Br 0.156 0.123 0.554
Br 0.496 0.094 0.389
Br 0.447 0.709 0.780
Br 0.221 0.502 0.425
Br 0.917 0.641 0.244
Br 0.630 0.475 0.308
Br 0.713 0.185 0.575
Br 0.030 0.778 0.591
Br 0.619 0.860 0.579
Br 0.778 0.563 0.446
Br 0.718 0.891 0.749
Br 0.048 0.234 0.344
Br 0.124 0.762 0.070
Br 0.638 0.253 0.054
Br 0.580 0.707 0.094
Br 0.087 0.204 0.091
Br 0.295 0.434 0.946
Br 0.845 0.483 0.909
Br 0.352 0.981 0.906
Br 0.809 0.925 0.930
Br 0.487 0.978 0.220
Br 0.369 0.395 0.224
Br 0.017 0.047 0.756
Br 0.314 0.827 0.421
Br 0.563 0.292 0.776
Br 0.139 0.591 0.774
Br 0.903 0.908 0.409
Br 0.302 0.214 0.691
Ba has 6 or 7 Br at 3.16–3.57 Å; Ge has 4 Br at 2.25–2.29 Å.
Volume 36.08 Å³/atom. Energy +5.4 meV/atom.

S32, with 42 atoms in the cell that was calculated:
P1; a 8.235, b 9.876, c 20.183, α 80.8, β 79.6, γ 90.0
Ba 0.764 0.449 0.024
Ba 0.279 0.215 0.971
Ba 0.764 0.954 0.014
Ba 0.271 0.715 0.972
Ge 0.246 0.822 0.728
Ge 0.794 0.387 0.265
Ge 0.726 0.792 0.500
Ge 0.654 0.298 0.731
Ge 0.382 0.901 0.263
Ge 0.141 0.301 0.506
Br 0.666 0.723 0.930
Br 0.097 0.482 0.912
Br 0.984 0.774 0.784
Br 0.599 0.372 0.198
Br 0.299 0.699 0.641
Br 0.043 0.081 0.530
Br 0.281 0.049 0.688
Br 0.769 0.194 0.344
Br 0.669 0.237 0.931
Br 0.582 0.983 0.520
Br 0.859 0.722 0.588
Br 0.911 0.843 0.401
Br 0.053 0.405 0.204
Br 0.390 0.913 0.374
Br 0.435 0.758 0.797
Br 0.942 0.174 0.080
Br 0.931 0.689 0.081
Br 0.370 0.436 0.062
Br 0.826 0.455 0.755
Br 0.108 0.990 0.907
Br 0.392 0.332 0.786
Br 0.553 0.621 0.490
Br 0.649 0.330 0.618
Br 0.292 0.690 0.253
Br 0.736 0.082 0.763
Br 0.153 0.381 0.604
Br 0.400 0.307 0.442
Br 0.978 0.436 0.445
Br 0.645 0.947 0.204
Br 0.739 0.577 0.314
Br 0.374 0.934 0.059
Br 0.208 0.062 0.227
Ba has 7 Br at 3.17–3.77 Å; Ge has 4 Br at 2.26–2.30 Å.
Volume 37.93 Å³/atom. Energy +5.8 meV/atom.
By those neighbours, the Ba polyhedra share edges with one another and form sheets; no two Ge share an anion. All the bonds between cations and anions together form isolated groups and sheets.

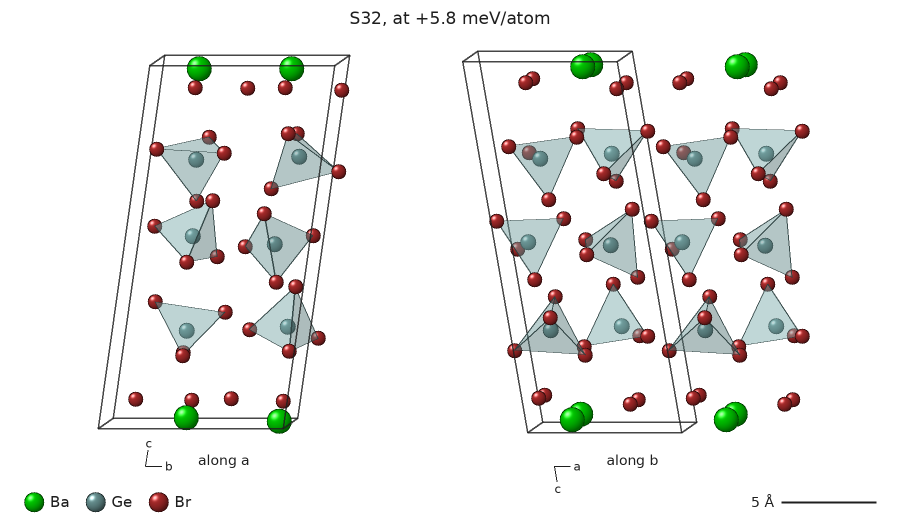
S32, at +5.8 meV/atom, seen along a (left) and along b (right), with its conventional cell outlined. Polyhedra are drawn round Ge, and the bonds of Ba are left out.

S56, with 42 atoms in the cell that was calculated:
P1; a 8.435, b 9.688, c 20.019, α 102.9, β 94.7, γ 90.7
Ba 0.204 0.635 0.032
Ba 0.697 0.376 0.977
Ba 0.194 0.105 0.984
Ba 0.709 0.905 0.039
Ge 0.101 0.762 0.278
Ge 0.796 0.375 0.739
Ge 0.771 0.756 0.499
Ge 0.667 0.221 0.271
Ge 0.275 0.861 0.734
Ge 0.322 0.271 0.504
Br 0.530 0.196 0.071
Br 0.571 0.635 0.088
Br 0.306 0.688 0.212
Br 0.024 0.349 0.802
Br 0.141 0.672 0.373
Br 0.401 0.044 0.477
Br 0.108 0.001 0.307
Br 0.762 0.186 0.648
Br 0.078 0.945 0.098
Br 0.898 0.954 0.486
Br 0.614 0.662 0.402
Br 0.620 0.816 0.589
Br 0.583 0.374 0.802
Br 0.207 0.937 0.636
Br 0.869 0.679 0.218
Br 0.326 0.361 0.925
Br 0.027 0.377 0.072
Br 0.381 0.817 0.943
Br 0.463 0.364 0.256
Br 0.824 0.064 0.925
Br 0.885 0.283 0.225
Br 0.947 0.594 0.523
Br 0.723 0.235 0.385
Br 0.288 0.623 0.710
Br 0.595 0.991 0.220
Br 0.219 0.338 0.408
Br 0.130 0.286 0.578
Br 0.527 0.421 0.552
Br 0.078 0.930 0.805
Br 0.804 0.582 0.705
Br 0.873 0.644 0.943
Br 0.512 0.960 0.783
Ba has 7 Br at 3.18–3.73 Å; Ge has 4 Br at 2.25–2.29 Å.
Volume 37.83 Å³/atom. Energy +6.7 meV/atom.
By those neighbours, the Ba polyhedra share edges with one another and form sheets; no two Ge share an anion. All the bonds between cations and anions together form isolated groups and sheets.

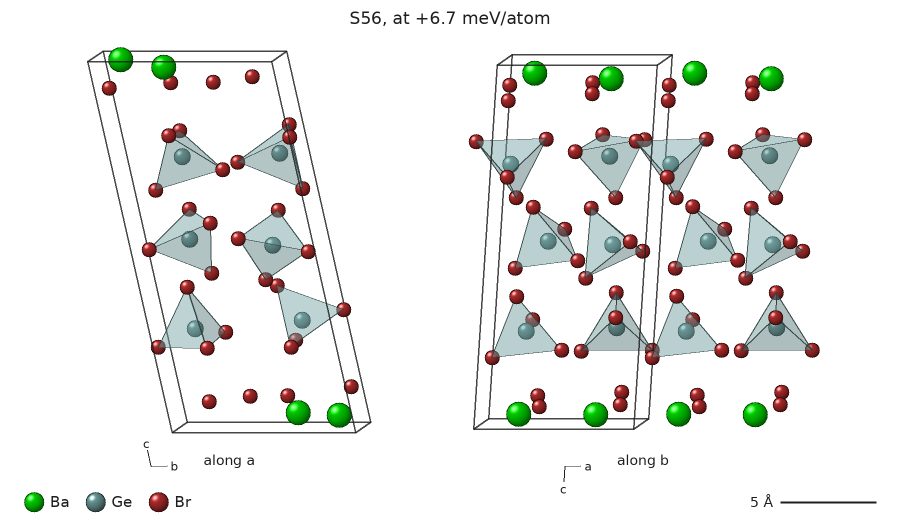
S56, at +6.7 meV/atom, seen along a (left) and along b (right), with its conventional cell outlined. Polyhedra are drawn round Ge, and the bonds of Ba are left out.

S81, with 42 atoms in the cell that was calculated:
P1; a 8.292, b 9.804, c 19.775, α 80.8, β 85.9, γ 88.9
Ba 0.049 0.675 0.026
Ba 0.543 0.416 0.035
Ba 0.065 0.197 0.963
Ba 0.546 0.930 0.004
Ge 0.366 0.368 0.281
Ge 0.745 0.677 0.722
Ge 0.897 0.241 0.484
Ge 0.802 0.829 0.254
Ge 0.235 0.183 0.734
Ge 0.332 0.756 0.501
Br 0.330 0.141 0.077
Br 0.377 0.668 0.101
Br 0.596 0.326 0.216
Br 0.967 0.606 0.779
Br 0.365 0.222 0.382
Br 0.454 0.552 0.488
Br 0.363 0.590 0.299
Br 0.736 0.562 0.631
Br 0.887 0.951 0.064
Br 0.995 0.459 0.463
Br 0.847 0.172 0.384
Br 0.664 0.239 0.553
Br 0.514 0.635 0.789
Br 0.251 0.347 0.640
Br 0.151 0.330 0.222
Br 0.253 0.484 0.933
Br 0.906 0.370 0.080
Br 0.232 0.918 0.921
Br 0.573 0.931 0.212
Br 0.691 0.225 0.928
Br 0.013 0.976 0.238
Br 0.074 0.094 0.540
Br 0.751 0.758 0.368
Br 0.277 0.970 0.707
Br 0.865 0.636 0.205
Br 0.193 0.837 0.408
Br 0.159 0.718 0.596
Br 0.517 0.913 0.516
Br 0.983 0.194 0.789
Br 0.768 0.908 0.684
Br 0.727 0.679 0.947
Br 0.420 0.232 0.806
Ba has 6 or 7 Br at 3.17–3.73 Å; Ge has 4 Br at 2.26–2.29 Å.
Volume 37.69 Å³/atom. Energy +7.2 meV/atom.
By those neighbours, the Ba polyhedra share edges with one another and form sheets; no two Ge share an anion. All the bonds between cations and anions together form isolated groups and sheets.

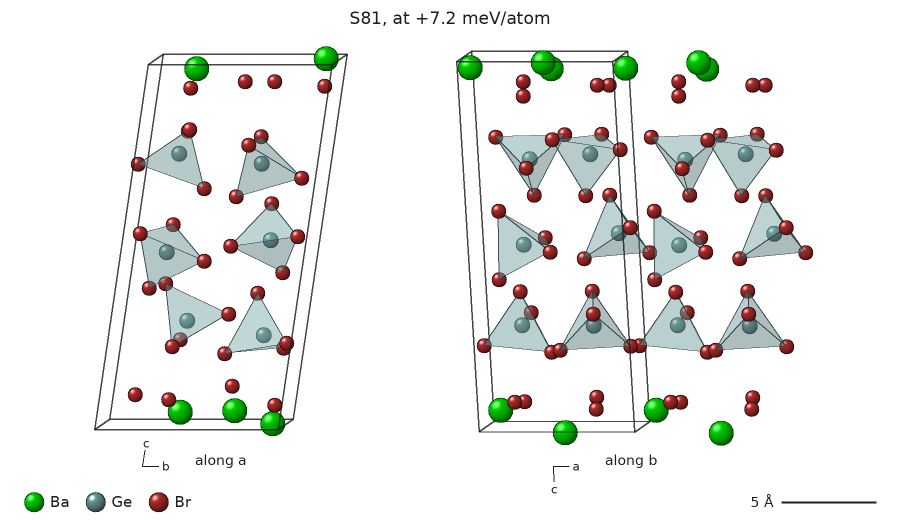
S81, at +7.2 meV/atom, seen along a (left) and along b (right), with its conventional cell outlined. Polyhedra are drawn round Ge, and the bonds of Ba are left out.

The lowest state's formation energy from the elements is -1.208 eV per atom. It lies at +43.2 meV/atom against the lowest mixture of the competing phases that were tried. At 0 K in this potential, Ba2Ge3Br16 is unstable against decomposition into BaBr2 and GeBr4. In this potential, at 100, 200 and 300 K Ba2Ge3Br16 is unstable, and would split into BaBr2 and GeBr4; at 450, 600, 750 and 900 K it is unstable, and would split into BaBr2 and GeBr4 gas.
